# The electronic properties of each polymorph of YScAl16Hg2O28

The nominal charges in YScAl16Hg2O28 are Y +3, Sc +3, Al +3, Hg +1 and O -2. A search with a learned interatomic potential found its low states, of which a few were chosen to stand for the rest. The states were relaxed in DFT (VASP 6.6.1, r²SCAN+rVV10, PAW, a cutoff of 600 eV, no spin-orbit coupling and no U), keeping their symmetry. They were picked by the potential's energies, as the lowest states of the close polymorphs and of some unlike ones, with samples of the orderings, so some low states are left out. The relaxations used a coarser k-mesh than the final energies and bands. A structure is given by its space group, its conventional cell in Å and degrees, and one atom of each site, with its Wyckoff position and fractional coordinates. Wave vectors and meshes refer to the primitive cell that was calculated, which isn't always the one printed. An atom's neighbours are those within 1.2 times the distance of its nearest, with each distance scaled by the two atoms' covalent radii, and any within the sum of those radii.

The states, with their space group (at a looser tolerance than in the listed structures), their energy in meV per atom above the lowest in DFT and in the learned potential, their volume in Å³/atom, and their r²SCAN+rVV10 gap in eV:
F2-1 (one ordering of polymorph F2), P1: 0.0, +1.9, 10.43, 3.09 (5.20 in the hybrid)
F1-1 (one ordering of polymorph F1), P1: +0.6, 0.0, 10.69, 3.51 (5.50 in the hybrid)
F2-2 (an ordering of polymorph F2), P1: +2.4, +3.4, 10.45, 3.31 (5.34 in the hybrid)
F3-1 (one ordering of polymorph F3), P1: +4.4, +4.0, 10.72, 2.93 (4.86 in the hybrid)
S17 (an ordered state), P1: +4.7, +7.9, 10.35, 2.01 (3.88 in the hybrid)
S13 (an ordered state), P1: +7.8, +7.1, 10.85, 2.42 (4.43 in the hybrid)
S5 (an ordered state), P1: +8.1, +4.0, 11.21, 2.69 (4.67 in the hybrid)
S15 (an ordered state), P1: +8.9, +7.8, 10.94, 2.19 (4.09 in the hybrid)
S18 (an ordered state), P1: +9.4, +7.9, 10.96, 2.23 (4.11 in the hybrid)
S29 (an ordered state), P1: +11.6, +9.2, 11.09, 2.87 (5.06 in the hybrid)
S33 (an ordered state), P1: +11.7, +9.9, 11.13, 2.80 (4.84 in the hybrid)
S666 (an ordered state), P1: +46.7, +38.2, 12.29, 2.09 (4.01 in the hybrid)
F1-SQS (a special quasirandom structure of polymorph F1), P1: +84.4, +85.7, 10.85, 2.86 (4.86 in the hybrid)
The hybrid's share of exact exchange is 1/ε∞. For F1-1, S5, S666, F1-SQS, F3-1, S33, S29, S13, S15, S17 and S18 it was taken from another low structure's ε∞. Any other ordering takes its framework's.

The polymorphs in DFT, with the static energy of the lowest state calculated for each, in meV per atom above the lowest of all and then against the competing mixture:
F2: 0.0, +99.0
F1: +0.6, +99.5
F3: +4.4, +103.4
S17: +4.7, +103.7
S13: +7.8, +106.8
S5: +8.1, +107.0
S15: +8.9, +107.9
S18: +9.4, +108.4
S29: +11.6, +110.5
S33: +11.7, +110.7
S666: +46.7, +145.7
In static DFT YScAl16Hg2O28 lies 99.0 meV/atom above Hg, Al2O3, Y3Al5O12, HgO and Sc3AlO6, which are DFT's lowest mixture of the solids that the potential put in a mixture at any temperature. With the potential's free energies shifted by DFT, the lowest polymorph with DFT and its free energy above the products in meV per atom are F2 at +97.2 at 100 K, F2 at +95.3 at 300 K, F2 at +93.6 at 450 K, F1 at +91.6 at 600 K and F1 at +99.9 at 900 K. On that basis, at 100, 300, 450 and 600 K YScAl16Hg2O28 is unstable, and would split into Al2O3, Hg, HgO, Sc3AlO6 and Y3Al5O12; at 900 K it is unstable, and would split into Al2O3, Sc3AlO6, Y3Al5O12, Hg gas and O2 gas.

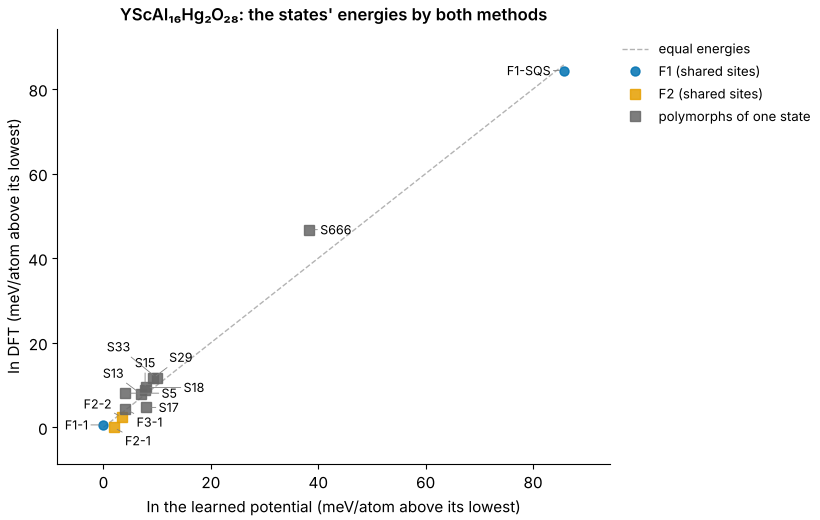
The static energies of the 13 states relaxed in r²SCAN+rVV10 against the learned potential's, by polymorph. DFT puts F2-1 lowest, and the potential's lowest of these, F1-1, 0.6 meV/atom above it. After a common shift the two differ by 2.8 meV/atom, as a root mean square.

## Each polymorph's properties

Each polymorph has its own properties, averaged over its own orderings and no others. An ordering's share is the potential's, for all the orderings that it stands for, times the Boltzmann factor of what DFT changes in the energy of its cell. Where one ordering's DFT energy is rough, its polymorph keeps the potential's shares, and DFT moves no weight. An error of 1 meV per atom in a large cell is several kT, so DFT's shares can fall on one ordering by chance, and the average under the potential's own shares follows in brackets. The spread is that over the orderings. The polymorphs' properties are for static structures, with no thermal expansion and no shift of the gap by vibrations.

Polymorph F2 at 100 K: F2-1 100%. That is 1.0 effective orderings, and DFT moved under 0.05% of the weight.
volume: 10.43 Å³/atom
r²SCAN+rVV10 gap: 3.093 eV, spread 0.000 (3.093)
r²SCAN+rVV10 direct gap: 3.093 eV, spread 0.000 (3.093)
gap in the hybrid: 5.202 eV, spread 0.000 (5.202)
mean inverse hole mass: 0.18 per electron mass
mean inverse electron mass: 0.71 per electron mass, spread 0.00 (0.71)
framework's ε∞: 3.47

Polymorph F2 at 200 K: F2-1 100%. That is 1.0 effective orderings, and DFT moved 1.1% of the weight.
volume: 10.43 Å³/atom, spread 0.00 (10.43)
r²SCAN+rVV10 gap: 3.093 eV, spread 0.008 (3.096)
r²SCAN+rVV10 direct gap: 3.093 eV, spread 0.009 (3.096)
gap in the hybrid: 5.202 eV, spread 0.005 (5.204)
mean inverse hole mass: 0.18 per electron mass, spread 0.00 (0.18)
mean inverse electron mass: 0.71 per electron mass, spread 0.00 (0.71)
framework's ε∞: 3.47

Polymorph F2 at 300 K: F2-1 99%, F2-2 1.2%. That is 1.0 effective orderings, and DFT moved 3.9% of the weight.
volume: 10.43 Å³/atom, spread 0.00 (10.43)
r²SCAN+rVV10 gap: 3.096 eV, spread 0.024 (3.104)
r²SCAN+rVV10 direct gap: 3.096 eV, spread 0.028 (3.106)
gap in the hybrid: 5.204 eV, spread 0.015 (5.209)
mean inverse hole mass: 0.18 per electron mass, spread 0.00 (0.18)
mean inverse electron mass: 0.71 per electron mass, spread 0.01 (0.70)
framework's ε∞: 3.47

Polymorph F2 at 450 K: F2-1 95%, F2-2 5.1%. That is 1.1 effective orderings, and DFT moved 7.5% of the weight.
volume: 10.43 Å³/atom, spread 0.01 (10.43)
r²SCAN+rVV10 gap: 3.104 eV, spread 0.048 (3.120)
r²SCAN+rVV10 direct gap: 3.106 eV, spread 0.056 (3.125)
gap in the hybrid: 5.209 eV, spread 0.030 (5.220)
mean inverse hole mass: 0.18 per electron mass, spread 0.01 (0.18)
mean inverse electron mass: 0.70 per electron mass, spread 0.02 (0.70)
framework's ε∞: 3.47

Polymorph F2 at 600 K: F2-1 90%, F2-2 10%. That is 1.2 effective orderings, and DFT moved 9.0% of the weight.
volume: 10.43 Å³/atom, spread 0.01 (10.43)
r²SCAN+rVV10 gap: 3.115 eV, spread 0.066 (3.135)
r²SCAN+rVV10 direct gap: 3.119 eV, spread 0.077 (3.142)
gap in the hybrid: 5.216 eV, spread 0.042 (5.229)
mean inverse hole mass: 0.18 per electron mass, spread 0.01 (0.18)
mean inverse electron mass: 0.70 per electron mass, spread 0.02 (0.69)
framework's ε∞: 3.47

Polymorph F2 at 750 K: F2-1 85%, F2-2 15%. That is 1.3 effective orderings, and DFT moved 9.2% of the weight.
volume: 10.43 Å³/atom, spread 0.01 (10.43)
r²SCAN+rVV10 gap: 3.126 eV, spread 0.078 (3.146)
r²SCAN+rVV10 direct gap: 3.131 eV, spread 0.092 (3.155)
gap in the hybrid: 5.223 eV, spread 0.049 (5.236)
mean inverse hole mass: 0.18 per electron mass, spread 0.01 (0.18)
mean inverse electron mass: 0.70 per electron mass, spread 0.03 (0.69)
framework's ε∞: 3.47

Polymorph F2 at 900 K: F2-1 80%, F2-2 20%. That is 1.5 effective orderings, and DFT moved 8.9% of the weight.
volume: 10.43 Å³/atom, spread 0.01 (10.43)
r²SCAN+rVV10 gap: 3.135 eV, spread 0.086 (3.155)
r²SCAN+rVV10 direct gap: 3.143 eV, spread 0.102 (3.166)
gap in the hybrid: 5.229 eV, spread 0.055 (5.242)
mean inverse hole mass: 0.18 per electron mass, spread 0.01 (0.18)
mean inverse electron mass: 0.69 per electron mass, spread 0.03 (0.69)
framework's ε∞: 3.47

Polymorph F2 at 1050 K: F2-1 76%, F2-2 24%. That is 1.6 effective orderings, and DFT moved 8.4% of the weight.
volume: 10.43 Å³/atom, spread 0.01 (10.44)
r²SCAN+rVV10 gap: 3.144 eV, spread 0.092 (3.163)
r²SCAN+rVV10 direct gap: 3.153 eV, spread 0.109 (3.175)
gap in the hybrid: 5.235 eV, spread 0.058 (5.246)
mean inverse hole mass: 0.18 per electron mass, spread 0.01 (0.18)
mean inverse electron mass: 0.69 per electron mass, spread 0.03 (0.68)
framework's ε∞: 3.47

Polymorph F2 at 1200 K: F2-1 73%, F2-2 27%. That is 1.6 effective orderings, and DFT moved 7.9% of the weight.
volume: 10.43 Å³/atom, spread 0.01 (10.44)
r²SCAN+rVV10 gap: 3.152 eV, spread 0.097 (3.169)
r²SCAN+rVV10 direct gap: 3.162 eV, spread 0.114 (3.183)
gap in the hybrid: 5.240 eV, spread 0.061 (5.250)
mean inverse hole mass: 0.18 per electron mass, spread 0.01 (0.17)
mean inverse electron mass: 0.69 per electron mass, spread 0.03 (0.68)
framework's ε∞: 3.47

Polymorph F2 at 1500 K: F2-1 67%, F2-2 33%. That is 1.8 effective orderings, and DFT moved 6.9% of the weight.
volume: 10.44 Å³/atom, spread 0.01 (10.44)
r²SCAN+rVV10 gap: 3.165 eV, spread 0.103 (3.180)
r²SCAN+rVV10 direct gap: 3.178 eV, spread 0.121 (3.195)
gap in the hybrid: 5.248 eV, spread 0.065 (5.257)
mean inverse hole mass: 0.18 per electron mass, spread 0.01 (0.17)
mean inverse electron mass: 0.68 per electron mass, spread 0.04 (0.68)
framework's ε∞: 3.47

Polymorph F2 at 1800 K: F2-1 62%, F2-2 38%. That is 1.9 effective orderings, and DFT moved 6.0% of the weight.
volume: 10.44 Å³/atom, spread 0.01 (10.44)
r²SCAN+rVV10 gap: 3.176 eV, spread 0.106 (3.189)
r²SCAN+rVV10 direct gap: 3.191 eV, spread 0.125 (3.206)
gap in the hybrid: 5.255 eV, spread 0.067 (5.263)
mean inverse hole mass: 0.17 per electron mass, spread 0.01 (0.17)
mean inverse electron mass: 0.68 per electron mass, spread 0.04 (0.68)
framework's ε∞: 3.47

Polymorph F1, from its one ordering with a weight in DFT, F1-1:
volume: 10.69 Å³/atom
r²SCAN+rVV10 gap: 3.512 eV
r²SCAN+rVV10 direct gap: 3.527 eV
gap in the hybrid: 5.495 eV
mean inverse hole mass: 0.16 per electron mass
mean inverse electron mass: 0.55 per electron mass

Polymorph F3, from its one ordering with a weight in DFT, F3-1:
volume: 10.72 Å³/atom
r²SCAN+rVV10 gap: 2.930 eV
r²SCAN+rVV10 direct gap: 2.994 eV
gap in the hybrid: 4.858 eV
mean inverse hole mass: 0.17 per electron mass
mean inverse electron mass: 0.36 per electron mass

Polymorph S17, which is taken as one ordered structure:
volume: 10.35 Å³/atom
r²SCAN+rVV10 gap: 2.005 eV
r²SCAN+rVV10 direct gap: 2.059 eV
gap in the hybrid: 3.878 eV
mean inverse hole mass: 0.24 per electron mass
mean inverse electron mass: 0.80 per electron mass

Polymorph S13, which is taken as one ordered structure:
volume: 10.85 Å³/atom
r²SCAN+rVV10 gap: 2.417 eV
r²SCAN+rVV10 direct gap: 2.455 eV
gap in the hybrid: 4.431 eV
mean inverse hole mass: 0.29 per electron mass
mean inverse electron mass: 0.59 per electron mass

Polymorph S5, which is taken as one ordered structure:
volume: 11.21 Å³/atom
r²SCAN+rVV10 gap: 2.690 eV
r²SCAN+rVV10 direct gap: 2.692 eV
gap in the hybrid: 4.670 eV
mean inverse hole mass: 0.12 per electron mass
mean inverse electron mass: 0.50 per electron mass

Polymorph S15, which is taken as one ordered structure:
volume: 10.94 Å³/atom
r²SCAN+rVV10 gap: 2.191 eV
r²SCAN+rVV10 direct gap: 2.196 eV
gap in the hybrid: 4.091 eV
mean inverse hole mass: 0.26 per electron mass
mean inverse electron mass: 0.53 per electron mass

Polymorph S18, which is taken as one ordered structure:
volume: 10.96 Å³/atom
r²SCAN+rVV10 gap: 2.225 eV
r²SCAN+rVV10 direct gap: 2.269 eV
gap in the hybrid: 4.110 eV
mean inverse hole mass: 0.23 per electron mass
mean inverse electron mass: 0.61 per electron mass

Polymorph S29, which is taken as one ordered structure:
volume: 11.09 Å³/atom
r²SCAN+rVV10 gap: 2.873 eV
r²SCAN+rVV10 direct gap: 2.889 eV
gap in the hybrid: 5.059 eV
mean inverse hole mass: 0.14 per electron mass
mean inverse electron mass: 0.64 per electron mass

Polymorph S33, which is taken as one ordered structure:
volume: 11.13 Å³/atom
r²SCAN+rVV10 gap: 2.802 eV
r²SCAN+rVV10 direct gap: 2.807 eV
gap in the hybrid: 4.838 eV
mean inverse hole mass: 0.26 per electron mass
mean inverse electron mass: 0.52 per electron mass

Polymorph S666, which is taken as one ordered structure:
volume: 12.29 Å³/atom
r²SCAN+rVV10 gap: 2.092 eV
r²SCAN+rVV10 direct gap: 2.196 eV
gap in the hybrid: 4.006 eV
mean inverse hole mass: 0.10 per electron mass
mean inverse electron mass: 0.47 per electron mass

The average r²SCAN+rVV10 gap of polymorph F2 at 300 K, as each ordering's share times its value:
F2-1: 0.9878 × 3.093 = 3.0552
F2-2: 0.0122 × 3.311 = 0.0404
The sum is 3.0956 over shares of 1.0000, which gives 3.096 eV.

The average r²SCAN+rVV10 gap of polymorph F2 at 900 K, as each ordering's share times its value:
F2-1: 0.8046 × 3.093 = 2.4885
F2-2: 0.1954 × 3.311 = 0.6470
The sum is 3.1355 over shares of 1.0000, which gives 3.136 eV.

The mean density of states of polymorph F1 at 300 K, per eV and atom, every 0.2 eV from -8 eV, with each ordering's valence top or Fermi level at 0:
0.00 0.00 0.00 0.00 0.10 0.35 0.38 0.41 0.44 0.48 0.60 0.63 0.48 0.49 0.63 0.69 0.62 0.49 0.53 0.52 0.58 0.58 0.62 0.57 0.61 0.64 0.73 0.80 0.91 0.89 0.90 0.82 0.77 0.64 0.59 0.47 0.45 0.17 0.01 0.06 0.14 0.01 0.00 0.00 0.00 0.00 0.00 0.00 0.00 0.00 0.00 0.00 0.00 0.00 0.00 0.00 0.00 0.04 0.14 0.08 0.08 0.08 0.01 0.03 0.21 0.18 0.19 0.03 0.05 0.17 0.18 0.19 0.24 0.22 0.15 0.19 0.17 0.16 0.21 0.17 0.15 0.17 0.19 0.21 0.21 0.31 0.35 0.36 0.36 0.33 0.35 0.30 0.34 0.34 0.35 0.39 0.38 0.46 0.42 0.39 0.41 0.37

The mean density of states of polymorph F1 at 900 K, per eV and atom, every 0.2 eV from -8 eV, with each ordering's valence top or Fermi level at 0:
0.00 0.00 0.00 0.00 0.10 0.35 0.38 0.41 0.44 0.48 0.60 0.63 0.48 0.49 0.63 0.69 0.62 0.49 0.53 0.52 0.58 0.58 0.62 0.57 0.61 0.64 0.73 0.80 0.91 0.89 0.90 0.82 0.77 0.64 0.59 0.47 0.45 0.17 0.01 0.06 0.14 0.01 0.00 0.00 0.00 0.00 0.00 0.00 0.00 0.00 0.00 0.00 0.00 0.00 0.00 0.00 0.00 0.04 0.14 0.08 0.08 0.08 0.01 0.03 0.21 0.18 0.19 0.03 0.05 0.17 0.18 0.19 0.24 0.22 0.15 0.19 0.17 0.16 0.21 0.17 0.15 0.17 0.19 0.21 0.21 0.31 0.35 0.36 0.36 0.33 0.35 0.30 0.34 0.34 0.35 0.39 0.38 0.46 0.42 0.39 0.41 0.37

The mean density of states of polymorph F2 at 300 K, per eV and atom, every 0.2 eV from -8 eV, with each ordering's valence top or Fermi level at 0:
0.00 0.00 0.00 0.02 0.18 0.40 0.43 0.41 0.43 0.60 0.56 0.53 0.52 0.62 0.72 0.65 0.46 0.51 0.54 0.55 0.55 0.64 0.61 0.57 0.61 0.66 0.68 0.74 0.81 0.91 0.89 0.80 0.70 0.64 0.56 0.50 0.28 0.12 0.15 0.08 0.14 0.01 0.00 0.00 0.00 0.00 0.00 0.00 0.00 0.00 0.00 0.00 0.00 0.00 0.00 0.03 0.08 0.04 0.06 0.08 0.07 0.04 0.01 0.08 0.28 0.07 0.14 0.07 0.13 0.12 0.25 0.19 0.18 0.23 0.17 0.17 0.16 0.20 0.21 0.13 0.15 0.20 0.22 0.23 0.20 0.27 0.31 0.35 0.36 0.32 0.33 0.32 0.31 0.37 0.37 0.38 0.42 0.42 0.42 0.43 0.38 0.33

The mean density of states of polymorph F2 at 900 K, per eV and atom, every 0.2 eV from -8 eV, with each ordering's valence top or Fermi level at 0:
0.00 0.00 0.00 0.04 0.20 0.41 0.42 0.42 0.43 0.59 0.57 0.53 0.52 0.61 0.71 0.66 0.48 0.52 0.54 0.54 0.56 0.63 0.61 0.58 0.61 0.66 0.68 0.74 0.82 0.91 0.89 0.79 0.69 0.64 0.55 0.48 0.27 0.12 0.15 0.08 0.14 0.01 0.00 0.00 0.00 0.00 0.00 0.00 0.00 0.00 0.00 0.00 0.00 0.00 0.00 0.02 0.07 0.04 0.06 0.07 0.07 0.05 0.01 0.08 0.23 0.06 0.14 0.10 0.15 0.12 0.24 0.19 0.19 0.22 0.17 0.17 0.17 0.19 0.22 0.15 0.16 0.21 0.22 0.23 0.22 0.27 0.32 0.35 0.35 0.32 0.33 0.32 0.32 0.37 0.37 0.38 0.42 0.43 0.42 0.43 0.38 0.33

The mean density of states of polymorph F3 at 300 K, per eV and atom, every 0.2 eV from -8 eV, with each ordering's valence top or Fermi level at 0:
0.05 0.31 0.42 0.38 0.36 0.41 0.40 0.46 0.50 0.49 0.47 0.59 0.45 0.38 0.48 0.64 0.85 0.79 0.65 0.57 0.63 0.69 0.72 0.70 0.82 0.86 0.92 0.87 0.85 0.80 0.69 0.53 0.47 0.17 0.09 0.12 0.00 0.00 0.01 0.07 0.12 0.01 0.00 0.00 0.00 0.00 0.00 0.00 0.00 0.00 0.00 0.00 0.00 0.00 0.02 0.12 0.06 0.00 0.00 0.00 0.06 0.09 0.20 0.37 0.29 0.18 0.14 0.17 0.16 0.23 0.19 0.13 0.11 0.16 0.13 0.18 0.12 0.21 0.21 0.18 0.22 0.24 0.27 0.31 0.35 0.34 0.35 0.40 0.31 0.33 0.31 0.40 0.43 0.44 0.46 0.38 0.38 0.33 0.38

The mean density of states of polymorph F3 at 900 K, per eV and atom, every 0.2 eV from -8 eV, with each ordering's valence top or Fermi level at 0:
0.05 0.31 0.42 0.38 0.36 0.41 0.40 0.46 0.50 0.49 0.47 0.59 0.45 0.38 0.48 0.64 0.85 0.79 0.65 0.57 0.63 0.69 0.72 0.70 0.82 0.86 0.92 0.87 0.85 0.80 0.69 0.53 0.47 0.17 0.09 0.12 0.00 0.00 0.01 0.07 0.12 0.01 0.00 0.00 0.00 0.00 0.00 0.00 0.00 0.00 0.00 0.00 0.00 0.00 0.02 0.12 0.06 0.00 0.00 0.00 0.06 0.09 0.20 0.37 0.29 0.18 0.14 0.17 0.16 0.23 0.19 0.13 0.11 0.16 0.13 0.18 0.12 0.21 0.21 0.18 0.22 0.24 0.27 0.31 0.35 0.34 0.35 0.40 0.31 0.33 0.31 0.40 0.43 0.44 0.46 0.38 0.38 0.33 0.38

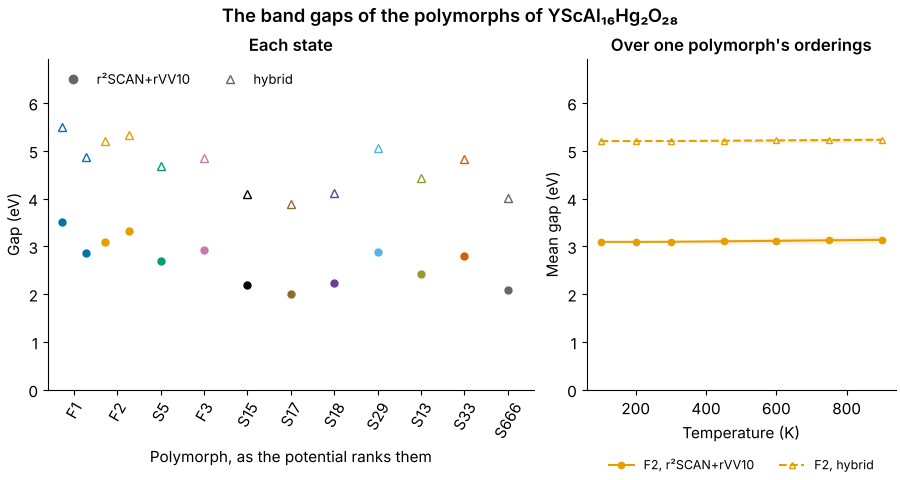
Left, the gaps of each polymorph's states that have DFT, with the hybrid's as triangles; in r²SCAN+rVV10 F1 has 2.86 to 3.51 eV, counting the cell that began quasirandom. Right, each polymorph with shared sites averaged over its own static orderings alone, with their spread shaded. In r²SCAN+rVV10 F2 has 3.10 eV at 300 K and 3.14 at 900 K.

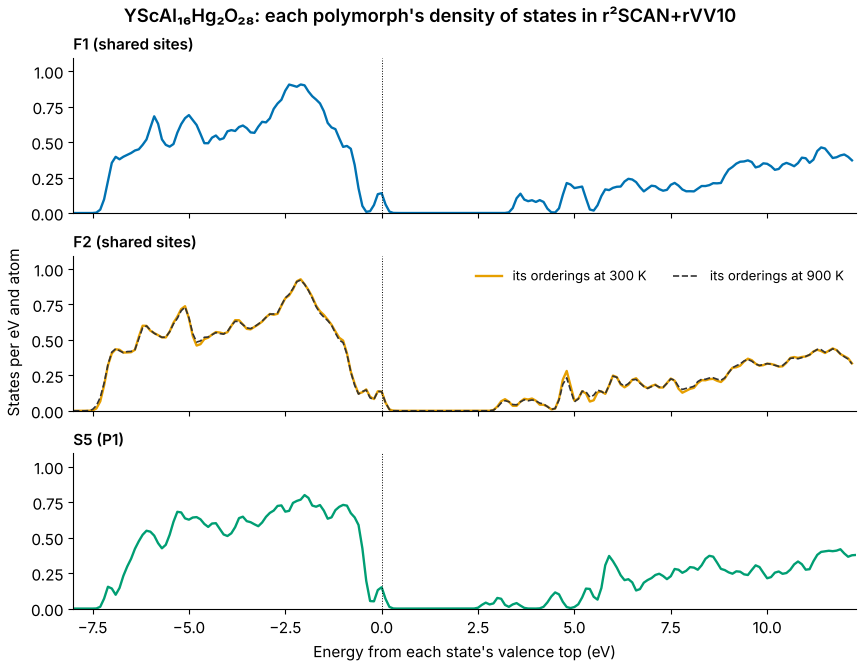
The density of states of F1, F2 and S5, the lowest 3 polymorphs in the potential at 300 K that have DFT. F2 is averaged over its own static orderings, as weighted at 300 and 900 K. Each state's valence top is put at 0, and each is smeared by 0.1 eV.
